# Band edges against the vacuum: BeCr2Pt2F12, polymorph S10

The nominal charges in BeCr2Pt2F12 are Be +2, Cr +3, Pt +2 and F -1.

## Set-up

The slabs are cut from polymorph S10, as DFT relaxed it. Some spins start up and the others down, as in the crystal's lowest order. No other order or filling of the orbitals was tried in the slabs. U is 2.5 eV on Cr, as calculated for this crystal. The crystal's cell and atoms were relaxed without U, and are kept. The slabs are those of the surface energies, with the same indices.

A crystal's levels have no zero of their own, so a slab ties them to the vacuum. A thin slab's own levels are moved by its faces and by confinement, so the crystal's edges are carried into it instead, by the potential at the cores of the atoms in its middle. The ionisation energy runs from the valence top to the vacuum, and the electron affinity from the conduction bottom. Both depend on the face, through its dipole.

## The crystal

In r²SCAN+rVV10+U on a 4×4×1 mesh, VASP printed the potential at each atom's core, and the levels at the k-points of the two edges:

```
 average (electrostatic) potential at core
       1 -36.0630       2 -36.1040       3-119.4619       4-119.4919       5-119.4859
       6-119.5374       7-119.4449       8-119.5111       9-119.5661      10-119.5524
      11-119.5142      12-119.6231      13-121.4240      14-120.4798      15-120.4945
      16-121.4301      17-119.4935      18-119.7375      19-119.5511      20-119.4920
      21-119.5072      22-119.6929      23-119.5081      24-119.6233      25-119.5571
      26-119.5307      27-101.3929      28-101.3438      29-101.3361      30-101.5060
      31-100.0354      32 -97.4836      33-100.0300      34-100.0465

 spin component 1
 k-point    10 :       0.5000    0.5000    0.0000
  band No.  band energies     occupation 
    148       2.4167      1.00000
    149       2.4462      1.00000
    150       2.6013      0.95521
    151       2.8376      0.00000
    152       3.3090      0.00000
    153       3.4149      0.00000

 spin component 1
 k-point     9 :       0.2500    0.5000    0.0000
  band No.  band energies     occupation 
    148       2.4065      1.00000
    149       2.4898      1.00000
    150       2.5826      0.99502
    151       2.6766      0.03193
    152       3.4549      0.00000
    153       3.6167      0.00000
```

The highest filled level is 2.601 eV and the lowest empty one 2.677, on the crystal's own zero. The gap on this mesh is 0.076 eV.

## The (001) face

The slab has 34 atoms in 1 repeat of the crystal, and as cut is 18.4 Å thick. No thicker one was run in DFT.

This is VASP's electrostatic energy of an electron, averaged over planes, on the slab's own zero. Each pair is a height above the slab's middle in Å and the energy in eV.

```
−15.84 6.411; −15.34 6.411; −14.84 6.411; −14.34 6.411; −13.84 6.411; −13.34 6.411; −12.84 6.410; −12.34 6.410; −11.84 6.408; −11.34 6.395; −10.84 6.292; −10.34 5.433; −9.84 1.637; −9.34 2.959; −8.84 0.030; −8.34 −10.380; −7.84 −6.365; −7.34 −4.296; −6.84 −11.436; −6.34 −2.012; −5.84 0.972; −5.34 −3.654; −4.84 1.149; −4.34 −5.631; −3.84 −8.790; −3.34 0.552; −2.84 −3.540; −2.34 −0.111; −1.84 −1.254; −1.34 −3.139; −0.84 −0.418; −0.34 −1.892; 0.16 −2.126; 0.66 −0.331; 1.16 −10.611; 1.66 −6.279; 2.16 −5.535; 2.66 −11.107; 3.16 −0.680; 3.66 −0.564; 4.16 −1.952; 4.66 1.643; 5.16 −5.216; 5.66 −13.147; 6.16 −6.253; 6.66 −6.192; 7.16 −6.492; 7.66 −8.357; 8.16 −12.679; 8.66 −1.640; 9.16 0.963; 9.66 2.032; 10.16 5.162; 10.66 5.541; 11.16 5.589; 11.66 5.596; 12.16 5.597; 12.66 5.597; 13.16 5.597; 13.66 5.597; 14.16 5.597; 14.66 5.597; 15.16 5.597; 15.66 5.597
```

The vacuum level, read 1.5 Å from the cell's edge, is 6.411 eV below the slab and 5.597 above it. It changes by 0.000 eV over the next 0.7 Å inward.

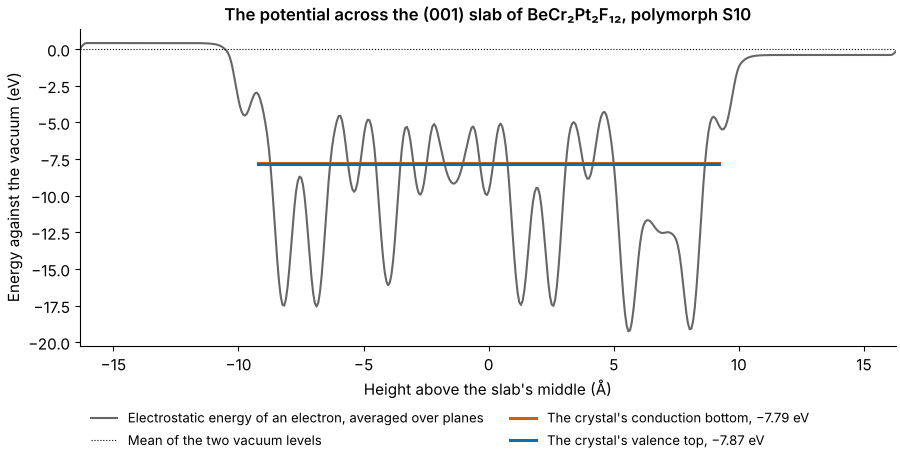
The potential across the (001) slab in r²SCAN+rVV10+U, with the crystal's band edges placed on it. The step at the cell's edge is the dipole correction.

VASP printed the potential at each atom's core, and the levels at the k-points of the slab's highest filled one and its lowest empty one:

```
 average (electrostatic) potential at core
       1 -40.6958       2 -40.7312       3-122.1698       4-123.9665       5-123.9287
       6-123.9065       7-124.3075       8-123.9671       9-123.9751      10-124.0150
      11-124.0434      12-124.0925      13-124.0985      14-124.1673      15-124.2119
      16-123.9213      17-123.9595      18-123.8697      19-123.8760      20-124.2430
      21-123.3786      22-125.6127      23-124.4201      24-124.7841      25-125.6582
      26-123.0194      27-105.8156      28-106.1876      29-105.7850      30-105.7972
      31-101.9744      32-104.5094      33-104.0520      34-104.2401

 spin component 1
 k-point     9 :       0.0000    0.4000    0.0000
  band No.  band energies     occupation 
    145      -2.0774      1.00000
    146      -1.9867      1.00000
    147      -1.9080      0.99955
    148      -1.7527      0.00003
    149      -0.9128      0.00000
    150      -0.4488      0.00000

 spin component 2
 k-point     9 :       0.0000    0.4000    0.0000
  band No.  band energies     occupation 
    151      -2.0703      1.00000
    152      -2.0203      1.00000
    153      -1.9102      0.99969
    154      -1.7699      0.00071
    155      -0.9111      0.00000
    156      -0.4525      0.00000
```

The potential at each atom's core, in eV, is compared with that at the same site of the crystal. The atoms marked as inner give the shift between the two zeros, and the others show how far the face's influence reaches.

| Atom | Height (Å) | In the slab | In the crystal | Shift | Inner |
| --- | --- | --- | --- | --- | --- |
| F 3 | −9.81 | −122.170 | −119.623 | −2.547 |  |
| Cr 27 | −8.25 | −105.816 | −101.393 | −4.423 |  |
| F 4 | −8.21 | −123.966 | −119.552 | −4.414 |  |
| F 5 | −8.20 | −123.929 | −119.566 | −4.363 |  |
| F 6 | −6.91 | −123.906 | −119.537 | −4.369 |  |
| F 7 | −6.85 | −124.308 | −119.486 | −4.822 |  |
| Cr 28 | −6.80 | −106.188 | −101.506 | −4.682 |  |
| F 8 | −5.40 | −123.967 | −119.507 | −4.460 |  |
| F 9 | −5.36 | −123.975 | −119.493 | −4.482 |  |
| F 10 | −4.09 | −124.015 | −119.492 | −4.523 |  |
| Be 1 | −4.03 | −40.696 | −36.063 | −4.633 |  |
| Be 2 | −4.02 | −40.731 | −36.104 | −4.627 |  |
| F 11 | −3.93 | −124.043 | −119.531 | −4.513 |  |
| F 12 | −2.75 | −124.093 | −119.557 | −4.535 | yes |
| F 13 | −2.72 | −124.099 | −119.551 | −4.547 | yes |
| Pt 31 | −1.40 | −101.974 | −97.484 | −4.491 | yes |
| F 14 | −0.09 | −124.167 | −119.693 | −4.474 | yes |
| F 15 | −0.08 | −124.212 | −119.737 | −4.474 | yes |
| F 16 | 1.21 | −123.921 | −119.445 | −4.476 | yes |
| Cr 29 | 1.27 | −105.785 | −101.336 | −4.449 | yes |
| F 17 | 1.31 | −123.960 | −119.511 | −4.448 | yes |
| F 18 | 2.58 | −123.870 | −119.492 | −4.378 | yes |
| Cr 30 | 2.59 | −105.797 | −101.344 | −4.453 | yes |
| F 19 | 2.60 | −123.876 | −119.462 | −4.414 | yes |
| F 20 | 3.85 | −124.243 | −119.623 | −4.620 |  |
| F 21 | 4.11 | −123.379 | −119.514 | −3.864 |  |
| F 22 | 5.51 | −125.613 | −121.430 | −4.183 |  |
| Pt 32 | 5.60 | −104.509 | −100.046 | −4.463 |  |
| F 23 | 5.64 | −124.420 | −120.495 | −3.926 |  |
| Pt 33 | 6.85 | −104.052 | −100.035 | −4.017 |  |
| Pt 34 | 8.00 | −104.240 | −100.030 | −4.210 |  |
| F 24 | 8.06 | −124.784 | −120.480 | −4.304 |  |
| F 25 | 8.19 | −125.658 | −121.424 | −4.234 |  |
| F 26 | 9.42 | −123.019 | −119.508 | −3.511 |  |

The 11 inner atoms' mean shift is −4.467 eV, with a scatter of 0.019 about a slope that, if it went on, would drop 0.20 eV from the middle to a side.

So the crystal's valence top lies at 2.601 + (−4.467) = −1.866 eV on the slab's zero. The ionisation energy is 6.004 − (−1.866) = 7.870 eV, as the mean of 8.28 below and 7.46 above. The electron affinity is that less the gap, 7.870 − 0.076 = 7.794 eV.

To test the mesh, the slab's starting geometry is run on 5×5×1 and on 7×7×1. The cores' potentials and the planar averages, on each in turn:

```
 average (electrostatic) potential at core
       1 -40.6958       2 -40.7312       3-122.1698       4-123.9665       5-123.9287
       6-123.9065       7-124.3075       8-123.9671       9-123.9751      10-124.0150
      11-124.0434      12-124.0925      13-124.0985      14-124.1673      15-124.2119
      16-123.9213      17-123.9595      18-123.8697      19-123.8760      20-124.2430
      21-123.3786      22-125.6127      23-124.4201      24-124.7841      25-125.6582
      26-123.0194      27-105.8156      28-106.1876      29-105.7850      30-105.7972
      31-101.9744      32-104.5094      33-104.0520      34-104.2401

−14.84 6.411; −13.34 6.411; −11.84 6.408; −10.34 5.433; −8.84 0.030; −7.34 −4.296; −5.84 0.972; −4.34 −5.631; −2.84 −3.540; −1.34 −3.139; 0.16 −2.126; 1.66 −6.279; 3.16 −0.680; 4.66 1.643; 6.16 −6.253; 7.66 −8.357; 9.16 0.963; 10.66 5.541; 12.16 5.597; 13.66 5.597; 15.16 5.597

 average (electrostatic) potential at core
       1 -40.6982       2 -40.7338       3-122.1995       4-123.9829       5-123.9479
       6-123.9330       7-124.3207       8-123.9724       9-123.9800      10-124.0169
      11-124.0453      12-124.0916      13-124.0975      14-124.1620      15-124.2067
      16-123.9145      17-123.9527      18-123.8628      19-123.8691      20-124.2367
      21-123.3722      22-125.6068      23-124.4139      24-124.7776      25-125.6518
      26-123.0122      27-105.8362      28-106.1932      29-105.7786      30-105.7902
      31-101.9708      32-104.5038      33-104.0443      34-104.2342

−14.84 6.386; −13.34 6.384; −11.84 6.382; −10.34 5.409; −8.84 0.016; −7.34 −4.302; −5.84 0.965; −4.34 −5.633; −2.84 −3.538; −1.34 −3.135; 0.16 −2.121; 1.66 −6.274; 3.16 −0.674; 4.66 1.648; 6.16 −6.249; 7.66 −8.353; 9.16 0.967; 10.66 5.551; 12.16 5.618; 13.66 5.626; 15.16 5.630
```

The vacuum level less the inner cores' mean is 6.004 − (−118.705) = 124.709 eV on the first, and 6.008 − (−118.700) = 124.708 on the second.

For both energies the error in eV is 0.019 for the inner cores' scatter, 0.203 for the field inside and 0.001 for the mesh, which combine as √(0.019² + 0.203² + 0.001²) = 0.204. The slab's highest filled level lies 0.04 eV below the crystal's valence top. Within the atoms' spheres it is 60% Pt d, 34% Pt s and 5% F p, with none on the 24% of the atoms that lie within 2.5 Å of the outermost. The slab's lowest empty level lies 0.02 eV above the crystal's conduction bottom. Within the atoms' spheres it is 78% Pt d, 14% F p and 3% Pt s, with 30% on the 24% of the atoms that lie within 2.5 Å of the outermost.

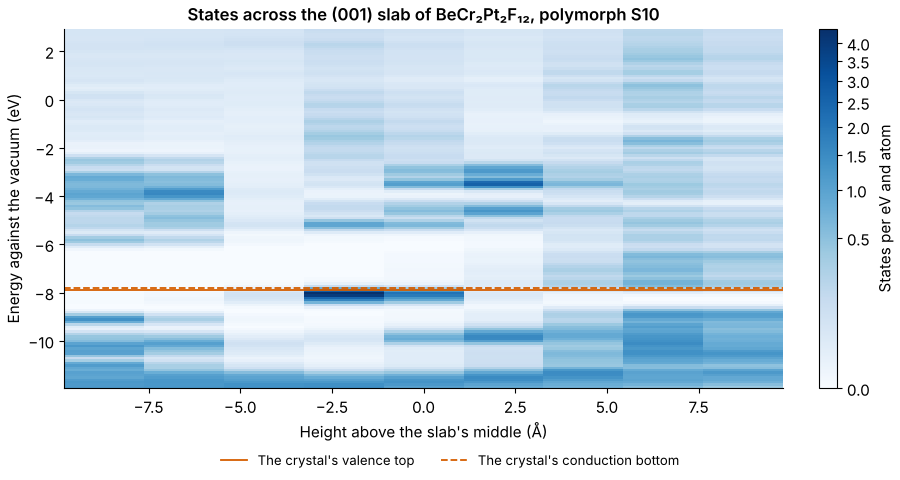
The density of states in slices across the (001) slab in r²SCAN+rVV10+U, counting only what lies within the atoms' spheres, with each atom shared between its two nearest slices. It comes from a 5×5×1 mesh with each level broadened by a Gaussian of 0.1 eV, so edges are blurred and a wide band can show false dips. The colour scale is stretched at its low end, so that faint states show.

These are the states per eV and atom near the edges, by slices of height in Å. Energies are in eV from the crystal's valence top.

| Energy | −9.8 to −7.6 | −7.6 to −5.4 | −5.4 to −3.3 | −3.3 to −1.1 | −1.1 to 1.1 | 1.1 to 3.3 | 3.3 to 5.4 | 5.4 to 7.6 | 7.6 to 9.8 |
| --- | --- | --- | --- | --- | --- | --- | --- | --- | --- |
| −2.44 | 0.966 | 0.564 | 0.045 | 0.006 | 0.021 | 0.078 | 0.402 | 1.237 | 0.921 |
| −2.24 | 0.986 | 1.055 | 0.081 | 0.026 | 0.268 | 0.442 | 0.434 | 1.480 | 0.861 |
| −2.04 | 0.461 | 0.529 | 0.031 | 0.057 | 0.828 | 1.533 | 0.745 | 1.323 | 0.732 |
| −1.84 | 0.240 | 0.198 | 0.008 | 0.026 | 0.501 | 1.318 | 0.868 | 1.157 | 0.706 |
| −1.64 | 0.009 | 0.007 | 0.000 | 0.004 | 0.092 | 0.457 | 0.580 | 0.917 | 0.535 |
| −1.44 | 0.203 | 0.046 | 0.000 | 0.000 | 0.007 | 0.084 | 0.400 | 0.971 | 0.631 |
| −1.24 | 1.381 | 0.301 | 0.002 | 0.000 | 0.001 | 0.013 | 0.194 | 0.876 | 0.800 |
| −1.04 | 0.352 | 0.073 | 0.000 | 0.000 | 0.001 | 0.014 | 0.277 | 1.247 | 1.080 |
| −0.84 | 0.003 | 0.000 | 0.000 | 0.000 | 0.000 | 0.005 | 0.102 | 0.501 | 0.450 |
| −0.64 | 0.000 | 0.000 | 0.003 | 0.124 | 0.065 | 0.001 | 0.002 | 0.011 | 0.010 |
| −0.44 | 0.000 | 0.002 | 0.044 | 1.623 | 0.855 | 0.018 | 0.001 | 0.000 | 0.000 |
| −0.24 | 0.000 | 0.001 | 0.068 | 3.903 | 1.898 | 0.032 | 0.002 | 0.001 | 0.000 |
| −0.04 | 0.000 | 0.000 | 0.035 | 2.676 | 1.275 | 0.020 | 0.044 | 0.105 | 0.060 |
| 0.16 | 0.000 | 0.000 | 0.001 | 0.121 | 0.058 | 0.023 | 0.240 | 0.585 | 0.330 |
| 0.36 | 0.000 | 0.000 | 0.000 | 0.001 | 0.001 | 0.023 | 0.276 | 0.705 | 0.356 |
| 0.56 | 0.000 | 0.000 | 0.000 | 0.000 | 0.001 | 0.011 | 0.165 | 0.383 | 0.166 |
| 0.76 | 0.000 | 0.000 | 0.000 | 0.000 | 0.001 | 0.017 | 0.292 | 0.636 | 0.271 |
| 0.96 | 0.000 | 0.000 | 0.000 | 0.000 | 0.000 | 0.011 | 0.232 | 0.566 | 0.255 |
| 1.16 | 0.000 | 0.000 | 0.000 | 0.000 | 0.000 | 0.005 | 0.111 | 0.475 | 0.358 |
| 1.36 | 0.000 | 0.000 | 0.000 | 0.000 | 0.000 | 0.006 | 0.115 | 0.640 | 0.547 |
| 1.56 | 0.000 | 0.000 | 0.000 | 0.000 | 0.000 | 0.004 | 0.069 | 0.348 | 0.312 |
| 1.76 | 0.020 | 0.010 | 0.000 | 0.000 | 0.000 | 0.000 | 0.020 | 0.098 | 0.064 |
| 1.96 | 0.372 | 0.191 | 0.001 | 0.000 | 0.000 | 0.000 | 0.043 | 0.207 | 0.120 |
| 2.16 | 0.344 | 0.167 | 0.001 | 0.000 | 0.000 | 0.001 | 0.063 | 0.277 | 0.166 |
| 2.36 | 0.031 | 0.024 | 0.002 | 0.025 | 0.020 | 0.009 | 0.049 | 0.200 | 0.119 |
| 2.56 | 0.171 | 0.275 | 0.037 | 0.517 | 0.361 | 0.120 | 0.062 | 0.205 | 0.133 |

## The alignment

| Face | Ionisation energy, r²SCAN+rVV10+U (eV) | Electron affinity (eV) |
| --- | --- | --- |
| (001) | 7.87 | 7.79 |

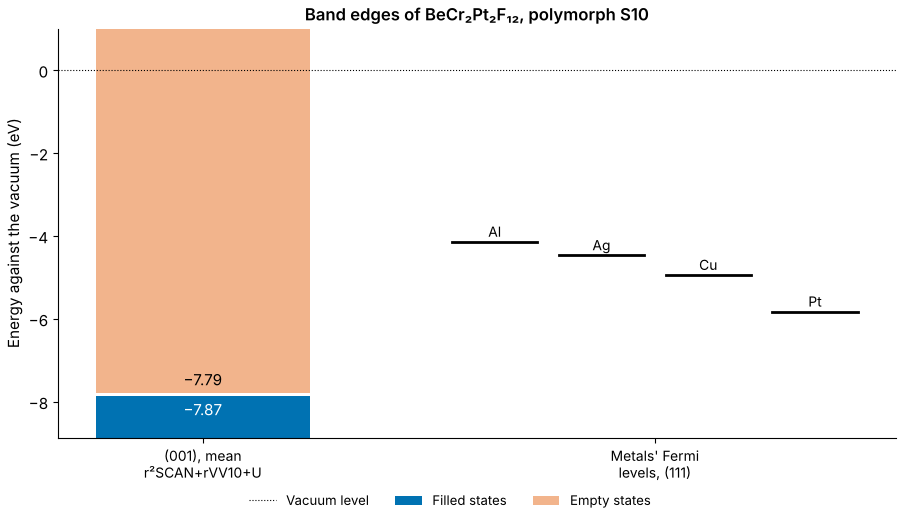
The band edges against the vacuum, face by face, beside the Fermi levels of metals as calculated in r²SCAN+rVV10. A mean is that of a slab's two unlike sides.

In r²SCAN+rVV10+U the (001) slab has no state as much as 0.15 eV inside the crystal's gap, on its k-mesh.

By the Schottky–Mott rule a metal of work function Φ has a barrier of Φ less the affinity for electrons, and of the ionisation energy less Φ for holes. A negative barrier means that carriers spill in. Real interfaces have states of their own, which draw the barriers toward a common value. The metals' work functions come from (111) slabs, calculated in r²SCAN+rVV10 by the same method. For each, the Fermi level and the planar average were:

```
Al, 9 layers, 20×20×1 mesh

 E-fermi :   4.0038     XC(G=0):  -7.6679     alpha+bet : -9.9940

−14.64 8.146; −13.14 8.146; −11.64 8.032; −10.14 3.371; −8.64 −3.695; −7.14 −11.490; −5.64 3.044; −4.14 −6.661; −2.64 −9.401; −1.14 3.188; 0.36 −9.142; 1.86 −6.858; 3.36 3.047; 4.86 −11.383; 6.36 −4.547; 7.86 2.814; 9.36 −13.411; 10.86 7.278; 12.36 8.130; 13.86 8.147; 15.36 8.145
```

So Al has 8.146 − (4.004) = 4.14 eV.

```
Ag, 9 layers, 20×20×1 mesh

 E-fermi :   3.0705     XC(G=0):  -8.9833     alpha+bet : -6.3007

−15.12 7.538; −13.62 7.537; −12.12 7.489; −10.62 5.384; −9.12 −10.134; −7.62 −4.396; −6.12 2.654; −4.62 −13.264; −3.12 0.235; −1.62 −0.237; −0.12 −13.071; 1.38 2.918; 2.88 −5.026; 4.38 −9.917; 5.88 3.656; 7.38 −9.875; 8.88 −4.741; 10.38 3.585; 11.88 7.450; 13.38 7.536; 14.88 7.538
```

So Ag has 7.538 − (3.070) = 4.47 eV.

```
Cu, 10 layers, 22×22×1 mesh

 E-fermi :   1.7365     XC(G=0):  -9.4817     alpha+bet : -7.3724

−14.81 6.679; −13.31 6.674; −11.81 6.627; −10.31 4.255; −8.81 −5.879; −7.31 −8.695; −5.81 −1.137; −4.31 0.255; −2.81 −7.567; −1.31 −7.301; 0.19 0.661; 1.69 −1.623; 3.19 −9.003; 4.69 −5.147; 6.19 1.355; 7.69 −3.765; 9.19 −9.046; 10.69 5.743; 12.19 6.656; 13.69 6.675; 15.19 6.680
```

So Cu has 6.679 − (1.736) = 4.94 eV.

```
Pt, 9 layers, 20×20×1 mesh

 E-fermi :   4.3449     XC(G=0): -10.1580     alpha+bet : -9.2344

−14.69 10.172; −13.19 10.170; −11.69 10.127; −10.19 6.765; −8.69 −10.223; −7.19 −10.721; −5.69 3.965; −4.19 −12.144; −2.69 −10.215; −1.19 3.995; 0.31 −12.902; 1.81 −9.117; 3.31 3.831; 4.81 −13.684; 6.31 −8.427; 7.81 4.113; 9.31 −14.334; 10.81 9.616; 12.31 10.164; 13.81 10.171; 15.31 10.172
```

So Pt has 10.172 − (4.345) = 5.83 eV.

The barriers are those on (001), as the mean of its two sides, in r²SCAN+rVV10+U, whose ionisation energy is 7.87 eV and affinity 7.79 eV.

| Metal | Φ on (111) (eV) | Barrier for electrons (eV) | Barrier for holes (eV) |
| --- | --- | --- | --- |
| Al | 4.14 | −3.65 | 3.73 |
| Ag | 4.47 | −3.33 | 3.40 |
| Cu | 4.94 | −2.85 | 2.93 |
| Pt | 5.83 | −1.97 | 2.04 |

## Wall times

VASP, r²SCAN+rVV10+U: the crystal of 34 atoms on a 4×4×1 mesh took 20 minutes on a machine with 16 CPU cores.

## Result

On (001), the lowest of the faces that give band edges in DFT, the ionisation energy is 7.87 ± 0.20 eV and the electron affinity 7.79 ± 0.20 eV in r²SCAN+rVV10+U, with a gap of 0.08 eV. These are the means of its two unlike sides. The error in eV is 0.019 for the inner cores' scatter, 0.203 for the field inside and 0.001 for the mesh, which combine as √(0.019² + 0.203² + 0.001²) = 0.204, and leaves out the functional's own.

By the Schottky–Mott rule, which ignores the interface's own states, the barrier for electrons from Al is none, and that for holes from Pt is 2.04 eV. Water's redox levels weren't simulated, so nothing is claimed about splitting it.

## Limits

The faces are clean and in vacuum. Water, adsorbates or another termination add dipoles, which would move these levels. Spin–orbit coupling is left out, and would move an edge that lies on a heavy element. An edge that lies in a shell with a U moves with that U, whose own error isn't in the bar, and multiplets are left out. (001) is at PET-OMat's geometry, whose error in the dipole isn't in the error bar. There is no hybrid correction, since its run on the slab didn't finish. The (001) slab's highest filled level is 60% Pt d, so spin–orbit coupling could move that edge, and the gap and barriers that rest on it. The (001) slab's lowest empty level is 78% Pt d, so spin–orbit coupling could move that edge, and the gap and barriers that rest on it.
